# The electronic properties of each polymorph of Ba5VSe4N2

The nominal charges in Ba5VSe4N2 are Ba +2, V +4, Se -2 and N -3. A search with a learned interatomic potential found its low states, of which a few were chosen to stand for the rest. The states were relaxed in DFT (VASP 6.6.1, r²SCAN+rVV10, PAW, a cutoff of 600 eV, no spin-orbit coupling and no U), keeping their symmetry. They were picked by the potential's energies, as the lowest states of the close polymorphs and of some unlike ones, so some low states are left out. The relaxations used a coarser k-mesh than the final energies and bands. Spins started parallel, so other magnetic orders weren't tried here. A structure is given by its space group, its conventional cell in Å and degrees, and one atom of each site, with its Wyckoff position and fractional coordinates. Wave vectors and meshes refer to the primitive cell that was calculated, which isn't always the one printed. An atom's neighbours are those within 1.2 times the distance of its nearest, with each distance scaled by the two atoms' covalent radii, and any within the sum of those radii.

The states, with their space group (at a looser tolerance than in the listed structures), their energy in meV per atom above the lowest in DFT and in the learned potential, their volume in Å³/atom, and their r²SCAN+rVV10 gap in eV:
S1 (an ordered state), P21: 0.0, 0.0, 29.62, 0.36, spin-polarised
S3 (an ordered state), C2/m: +3.8, +3.5, 29.74, 0.30, spin-polarised
S6 (an ordered state), P1: +5.7, +7.0, 29.95, 0.35, not fully relaxed, spin-polarised
S4 (an ordered state), C2: +6.3, +5.3, 29.56, 0.40, spin-polarised
S8 (an ordered state), P1: +7.1, +7.1, 29.86, 0.12, spin-polarised
S5 (an ordered state), Cc: +8.0, +6.9, 29.67, 0.10, spin-polarised
S9 (an ordered state), C2: +8.2, +7.2, 29.67, 0.42, spin-polarised
S7 (an ordered state), P1: +9.6, +7.1, 29.67, 0.26, spin-polarised
S105 (an ordered state), Pm: +32.5, +35.4, 32.29, 0.47, spin-polarised

The polymorphs in DFT, with the static energy of the lowest state calculated for each, in meV per atom above the lowest of all and then against the competing mixture:
S1: 0.0, +128.9
S3: +3.8, +132.7
S6: +5.7, +134.6
S4: +6.3, +135.3
S8: +7.1, +136.0
S5: +8.0, +136.9
S9: +8.2, +137.1
S7: +9.6, +138.5
S105: +32.5, +161.4
In static DFT Ba5VSe4N2 lies 128.9 meV/atom above VN, BaSe and Ba2VN3, which are DFT's lowest mixture of the solids that the potential put in a mixture at any temperature. With the potential's free energies shifted by DFT, the lowest polymorph with DFT and its free energy above the products in meV per atom are S1 at +124.3 at 100 K, S1 at +121.2 at 300 K, S1 at +118.3 at 450 K, S1 at +115.3 at 600 K and S3 at +107.9 at 900 K. On that basis, at 100, 300, 450, 600 and 900 K Ba5VSe4N2 is unstable, and would split into Ba2VN3, BaSe and VN.

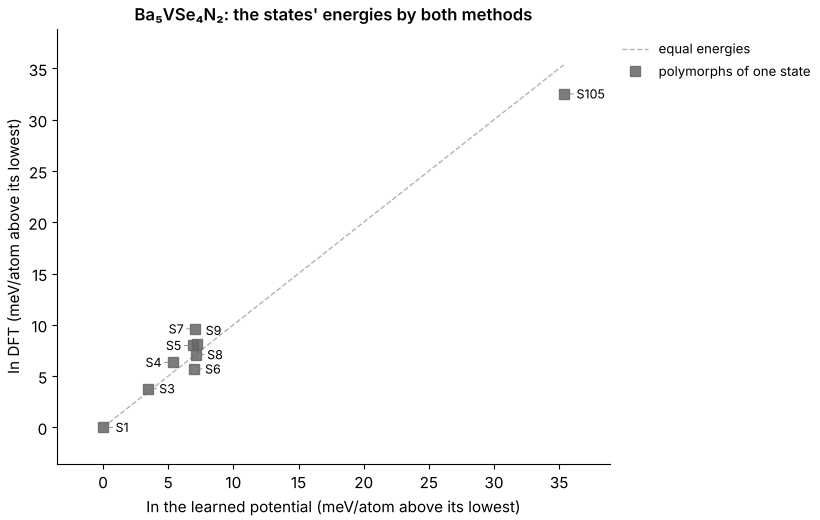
The static energies of the 9 states calculated in r²SCAN+rVV10 against the learned potential's, by polymorph. Both put S1 lowest. After a common shift the two differ by 1.5 meV/atom, as a root mean square.

## Each polymorph's properties

The polymorphs' properties are for static structures, with no thermal expansion and no shift of the gap by vibrations.

Polymorph S1, which is taken as one ordered structure:
volume: 29.62 Å³/atom
r²SCAN+rVV10 gap: 0.362 eV
r²SCAN+rVV10 direct gap: 0.508 eV
net moment: 0.083 μB/atom
mean inverse hole mass: 0.34 per electron mass
mean inverse electron mass: 0.70 per electron mass

Polymorph S3, which is taken as one ordered structure:
volume: 29.74 Å³/atom
r²SCAN+rVV10 gap: 0.303 eV
r²SCAN+rVV10 direct gap: 0.513 eV
net moment: 0.083 μB/atom
mean inverse hole mass: 0.30 per electron mass
mean inverse electron mass: 1.92 per electron mass

Polymorph S6, which is taken as one ordered structure:
volume: 29.95 Å³/atom
r²SCAN+rVV10 gap: 0.354 eV
r²SCAN+rVV10 direct gap: 0.536 eV
net moment: 0.083 μB/atom
mean inverse hole mass: 0.03 per electron mass
mean inverse electron mass: 1.63 per electron mass

Polymorph S4, which is taken as one ordered structure:
volume: 29.56 Å³/atom
r²SCAN+rVV10 gap: 0.401 eV
r²SCAN+rVV10 direct gap: 0.570 eV
net moment: 0.083 μB/atom

Polymorph S8, which is taken as one ordered structure:
volume: 29.86 Å³/atom
r²SCAN+rVV10 gap: 0.117 eV
r²SCAN+rVV10 direct gap: 0.129 eV
net moment: 0.083 μB/atom
mean inverse hole mass: 0.23 per electron mass
mean inverse electron mass: 2.11 per electron mass

Polymorph S5, which is taken as one ordered structure:
volume: 29.67 Å³/atom
r²SCAN+rVV10 gap: 0.099 eV
r²SCAN+rVV10 direct gap: 0.180 eV
net moment: 0.083 μB/atom
mean inverse hole mass: 0.18 per electron mass
mean inverse electron mass: 1.88 per electron mass

Polymorph S9, which is taken as one ordered structure:
volume: 29.67 Å³/atom
r²SCAN+rVV10 gap: 0.420 eV
r²SCAN+rVV10 direct gap: 0.587 eV
net moment: 0.083 μB/atom
mean inverse hole mass: 0.22 per electron mass
mean inverse electron mass: 1.54 per electron mass

Polymorph S7, which is taken as one ordered structure:
volume: 29.67 Å³/atom
r²SCAN+rVV10 gap: 0.258 eV
r²SCAN+rVV10 direct gap: 0.376 eV
net moment: 0.083 μB/atom

Polymorph S105, which is taken as one ordered structure:
volume: 32.29 Å³/atom
r²SCAN+rVV10 gap: 0.472 eV
r²SCAN+rVV10 direct gap: 0.537 eV
net moment: 0.083 μB/atom
mean inverse hole mass: 0.30 per electron mass
mean inverse electron mass: 1.43 per electron mass

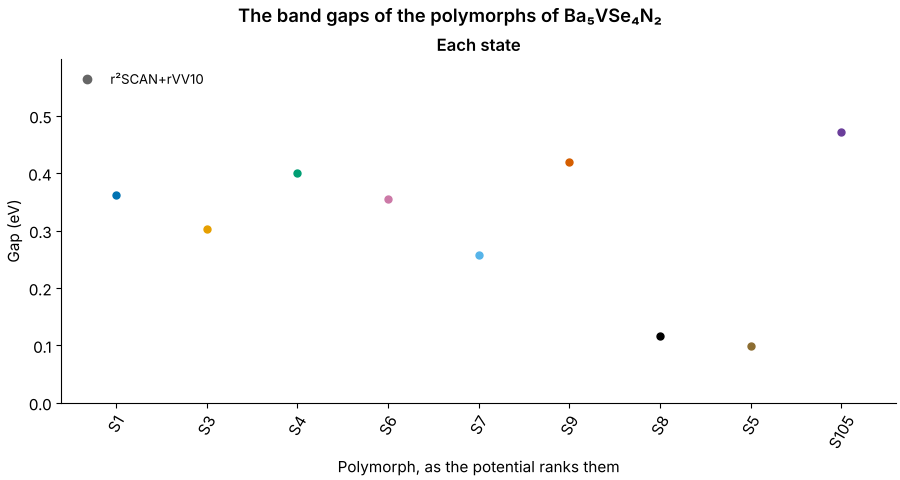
The gaps of each polymorph's states that have DFT; in r²SCAN+rVV10 S1 has 0.36 eV.

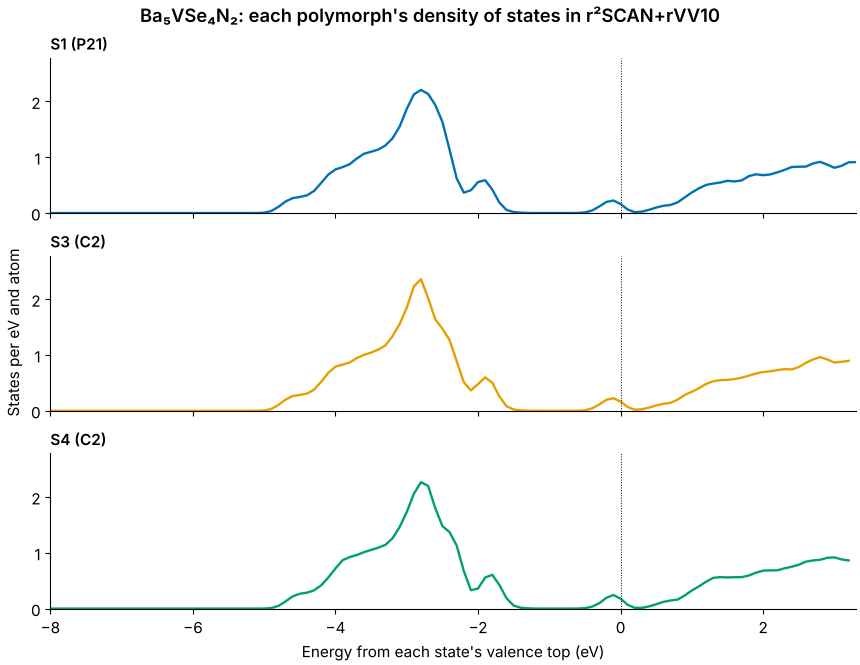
The density of states of S1, S3 and S4, the lowest 3 polymorphs in the potential at 300 K that have DFT. Each state's valence top is put at 0, and each is smeared by 0.1 eV.
